# The statistical mechanics of Si3Sn2Se9O

The nominal charges in Si3Sn2Se9O are Si +4, Sn +4, Se -2 and O -2. This works out the orderings within each of its polymorphs, which polymorph is lowest at each temperature, and whether it would split into other compounds. These energies come from a learned interatomic potential, not from DFT, and are for static structures at zero pressure. Heights are in meV per atom above the lowest state that the search found. A structure is given by its space group, its conventional cell in Å and degrees, and one atom of each site, with its Wyckoff position and fractional coordinates. Wave vectors and meshes refer to the primitive cell that was calculated, which isn't always the one printed. An atom's neighbours are those within 1.2 times the distance of its nearest, with each distance scaled by the two atoms' covalent radii, and any within the sum of those radii.

## Exchanges

The energy in eV to exchange two atoms and relax, from the cheapest to the dearest exchange tried:
In S3, in a cell of 45 atoms: O with Se, 0.08 to 2.67; Si with Sn, 0.07 to 2.02.
In S141, in a cell of 60 atoms: O with Se, 0.48 to 1.25; Si with Sn, 0.09 to 3.77.
In S323, in a cell of 60 atoms: O with Se, 1.28 to 1.66; Si with Sn, -0.03 to 0.90.

## Framework F1

Framework F1 was taken from state S3. In its cell of 45 atoms, O and Se share sites and Si and Sn share sites, which gives 20320300 arrangements. With the shared sites taken as alike it has space group P1, and 1 symmetry operations map the cell on itself. 3971 distinct ones were relaxed. A lattice cluster expansion proposed most of them, by importance sampling, but every energy is the potential's own. In 1776 the atoms left the framework as they relaxed.

At 900 K, kT = 0.07756 eV. For F1, the 10 largest terms g exp(−ΔE/kT), with ΔE in eV for the cell of 45 atoms above its lowest ordering, and g the number of arrangements that an ordering stands for:
85.81 × exp(−0.1296/0.07756) = 16.14
38.45 × exp(−0.0962/0.07756) = 11.13
53.38 × exp(−0.1460/0.07756) = 8.127
51.51 × exp(−0.1454/0.07756) = 7.897
616.8 × exp(−0.3443/0.07756) = 7.276
52.01 × exp(−0.1570/0.07756) = 6.87
26.45 × exp(−0.1108/0.07756) = 6.34
28.41 × exp(−0.1252/0.07756) = 5.652
36.62 × exp(−0.1491/0.07756) = 5.357
30.64 × exp(−0.1459/0.07756) = 4.667
The other 3961 orderings add 444.1.
Z = 523.6, so F = −kT ln Z = -0.4856 eV for the cell, or -10.79 meV/atom. The mean ΔE is 0.2503 eV, so S = ln Z + ⟨ΔE⟩/kT = 6.261 + 3.228 = 9.488 k for the cell, against ln 20320300 = 16.827 k for a random arrangement.

The lowest ordering of F1:
P1; a 4.732, b 15.443, c 18.064, α 113.4, β 91.6, γ 98.0
Si 0.386 0.198 0.057
Si 0.469 0.405 0.144
Si 0.736 0.985 0.666
Si 0.846 0.226 0.406
Si 0.414 0.359 0.452
Si 0.747 0.042 0.003
Si 0.837 0.194 0.736
Si 0.046 0.594 0.209
Si 0.145 0.803 0.272
Sn 0.739 0.005 0.333
Sn 0.007 0.547 0.520
Sn 0.135 0.784 0.600
Sn 0.040 0.611 0.880
Sn 0.142 0.848 0.957
Sn 0.438 0.396 0.805
Se 0.980 0.128 0.285
Se 0.224 0.288 0.176
Se 0.765 0.499 0.257
Se 0.258 0.453 0.396
Se 0.341 0.704 0.317
Se 0.808 0.666 0.477
Se 0.985 0.904 0.387
Se 0.460 0.890 0.549
Se 0.605 0.131 0.461
Se 0.019 0.088 0.627
Se 0.648 0.286 0.682
Se 0.662 0.448 0.575
Se 0.249 0.508 0.753
Se 0.327 0.665 0.644
Se 0.819 0.725 0.836
Se 0.920 0.894 0.722
Se 0.488 0.931 0.890
Se 0.549 0.090 0.774
Se 0.052 0.122 0.949
Se 0.118 0.286 0.852
Se 0.658 0.313 0.030
Se 0.735 0.507 0.936
Se 0.247 0.499 0.099
Se 0.345 0.734 0.005
Se 0.844 0.693 0.166
Se 0.938 0.970 0.076
Se 0.398 0.891 0.213
O 0.565 0.118 0.065
O 0.630 0.295 0.394
O 0.134 0.292 0.464
Si has 4 Se/O at 1.63–2.29 Å; Sn has 4 Se at 2.52–2.56 Å.
Volume 26.55 Å³/atom. Energy +0.7 meV/atom.

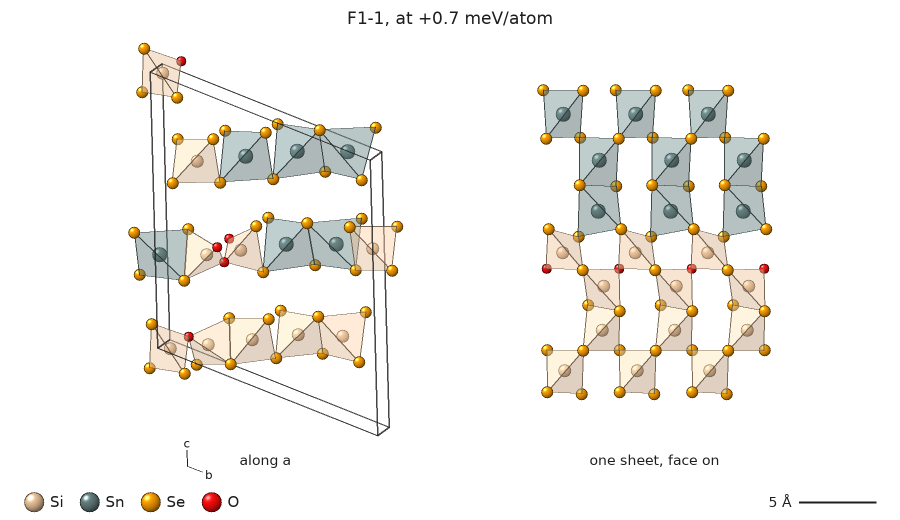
F1-1, at +0.7 meV/atom, seen along a (left) and as one sheet, face on (right), with its conventional cell outlined. Polyhedra are drawn round Si and Sn.

The special quasirandom structure of F1, relaxed:
P1; a 4.805, b 15.145, c 18.258, α 110.8, β 90.9, γ 98.6
Si 0.353 0.158 0.056
Si 0.456 0.367 0.131
Si 0.046 0.608 0.536
Si 0.746 0.033 0.682
Si 0.864 0.235 0.423
Si 0.452 0.421 0.480
Si 0.980 0.580 0.854
Si 0.085 0.788 0.916
Si 0.824 0.239 0.763
Sn 0.748 0.011 0.347
Sn 0.157 0.832 0.607
Sn 0.737 0.965 0.970
Sn 0.445 0.409 0.812
Sn 0.047 0.566 0.195
Sn 0.149 0.799 0.273
Se 0.532 0.051 0.098
Se 0.053 0.140 0.314
Se 0.175 0.254 0.165
Se 0.644 0.327 0.373
Se 0.726 0.454 0.244
Se 0.256 0.517 0.429
Se 0.360 0.679 0.314
Se 0.860 0.710 0.489
Se 0.945 0.896 0.398
Se 0.478 0.952 0.566
Se 0.580 0.131 0.466
Se 0.023 0.152 0.654
Se 0.169 0.324 0.530
Se 0.744 0.516 0.587
Se 0.203 0.496 0.745
Se 0.337 0.704 0.644
Se 0.803 0.684 0.810
Se 0.925 0.929 0.726
Se 0.397 0.866 0.855
Se 0.551 0.120 0.791
Se 0.077 0.091 0.941
Se 0.128 0.314 0.875
Se 0.654 0.270 0.026
Se 0.273 0.463 0.078
Se 0.251 0.683 0.962
Se 0.845 0.687 0.152
Se 0.442 0.915 0.222
O 0.660 0.314 0.744
O 0.758 0.505 0.878
O 0.943 0.866 0.983
Si has 4 Se/O at 1.61–2.32 Å; Sn has 4 Se/O at 1.97–2.54 Å.
Volume 27.22 Å³/atom. Energy +77.4 meV/atom.

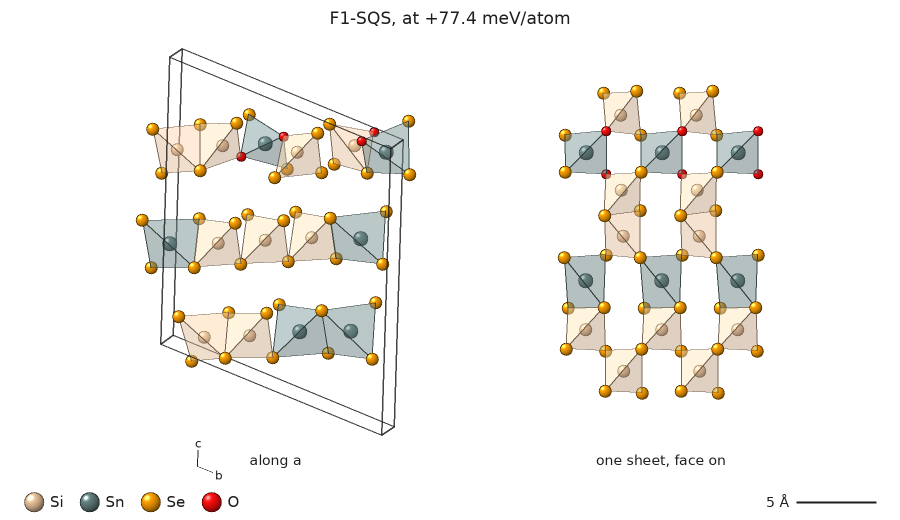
F1-SQS, at +77.4 meV/atom, seen along a (left) and as one sheet, face on (right), with its conventional cell outlined. Polyhedra are drawn round Si and Sn.

## Framework F2

Framework F2 was taken from state S141. In its cell of 60 atoms, O and Se share sites and Si and Sn share sites, which gives 11512398300 arrangements. With the shared sites taken as alike it has space group P1, and 1 symmetry operations map the cell on itself. 1511 distinct ones were relaxed. A lattice cluster expansion proposed most of them, by importance sampling, but every energy is the potential's own. In 623 the atoms left the framework as they relaxed.

At 900 K, kT = 0.07756 eV. For F2, the 10 largest terms g exp(−ΔE/kT), with ΔE in eV for the cell of 60 atoms above its lowest ordering, and g the number of arrangements that an ordering stands for:
10.4 × exp(−0.0000/0.07756) = 10.4
150 × exp(−0.3356/0.07756) = 1.98
5.478 × exp(−0.0821/0.07756) = 1.901
35.91 × exp(−0.2326/0.07756) = 1.789
260.8 × exp(−0.4016/0.07756) = 1.47
333.7 × exp(−0.4260/0.07756) = 1.373
17.39 × exp(−0.2105/0.07756) = 1.152
15.3 × exp(−0.2113/0.07756) = 1.004
1 × exp(−0.0004/0.07756) = 0.9954
1 × exp(−0.0004/0.07756) = 0.9946
The other 1501 orderings add 17.43.
Z = 40.49, so F = −kT ln Z = -0.2870 eV for the cell, or -4.78 meV/atom. The mean ΔE is 0.2074 eV, so S = ln Z + ⟨ΔE⟩/kT = 3.701 + 2.674 = 6.375 k for the cell, against ln 11512398300 = 23.167 k for a random arrangement.

The lowest ordering of F2:
P1; a 9.340, b 10.276, c 18.342, α 89.7, β 90.0, γ 63.0
Si 0.922 0.056 0.679
Si 0.530 0.851 0.469
Si 0.106 0.614 0.253
Si 0.531 0.352 0.725
Si 0.786 0.418 0.097
Si 0.336 0.264 0.875
Si 0.367 0.092 0.196
Si 0.029 0.853 0.980
Si 0.627 0.647 0.770
Si 0.031 0.353 0.225
Si 0.248 0.440 0.574
Si 0.852 0.287 0.352
Sn 0.343 0.748 0.136
Sn 0.426 0.541 0.414
Sn 0.121 0.159 0.520
Sn 0.234 0.954 0.826
Sn 0.837 0.749 0.623
Sn 0.927 0.546 0.929
Sn 0.614 0.164 0.035
Sn 0.739 0.957 0.313
Se 0.905 0.864 0.731
Se 0.586 0.629 0.053
Se 0.082 0.955 0.581
Se 0.393 0.377 0.969
Se 0.992 0.672 0.033
Se 0.616 0.459 0.307
Se 0.718 0.751 0.381
Se 0.992 0.164 0.770
Se 0.701 0.244 0.630
Se 0.308 0.527 0.171
Se 0.597 0.958 0.563
Se 0.207 0.261 0.627
Se 0.805 0.037 0.931
Se 0.927 0.326 0.993
Se 0.159 0.711 0.354
Se 0.318 0.072 0.928
Se 0.894 0.812 0.203
Se 0.507 0.164 0.780
Se 0.352 0.894 0.246
Se 0.038 0.633 0.522
Se 0.517 0.994 0.095
Se 0.903 0.379 0.456
Se 0.490 0.667 0.519
Se 0.116 0.444 0.822
Se 0.203 0.747 0.887
Se 0.482 0.179 0.278
Se 0.594 0.459 0.820
Se 0.803 0.540 0.679
Se 0.116 0.954 0.068
Se 0.722 0.246 0.142
Se 0.312 0.033 0.416
Se 0.419 0.327 0.480
Se 0.685 0.749 0.868
Se 0.863 0.076 0.396
Se 0.417 0.840 0.718
Se 0.319 0.540 0.669
O 0.069 0.475 0.265
O 0.892 0.435 0.164
O 0.191 0.231 0.184
O 0.975 0.271 0.285
Si has 4 Se/O at 1.62–2.29 Å; Sn has 4 Se at 2.52–2.55 Å.
Volume 26.14 Å³/atom. Energy 0.0 meV/atom.

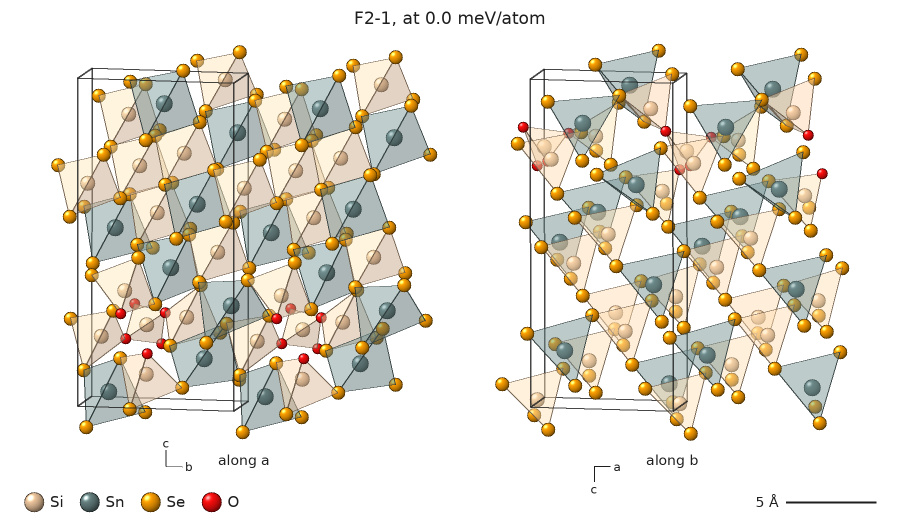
F2-1, at 0.0 meV/atom, seen along a (left) and along b (right), with its conventional cell outlined. Polyhedra are drawn round Si and Sn.

The special quasirandom structure of F2, relaxed:
P1; a 9.523, b 10.220, c 18.163, α 89.1, β 89.5, γ 62.4
Si 0.074 0.264 0.876
Si 0.971 0.457 0.578
Si 0.869 0.643 0.283
Si 0.195 0.543 0.920
Si 0.283 0.855 0.491
Si 0.209 0.016 0.172
Si 0.582 0.245 0.380
Si 0.901 0.144 0.029
Si 0.491 0.427 0.073
Si 0.372 0.643 0.767
Si 0.671 0.543 0.433
Si 0.108 0.765 0.606
Sn 0.987 0.936 0.327
Sn 0.366 0.130 0.524
Sn 0.792 0.368 0.719
Sn 0.564 0.751 0.132
Sn 0.465 0.949 0.819
Sn 0.278 0.338 0.228
Sn 0.787 0.859 0.972
Sn 0.705 0.028 0.670
Se 0.743 0.161 0.280
Se 0.155 0.357 0.970
Se 0.075 0.039 0.430
Se 0.722 0.658 0.016
Se 0.677 0.336 0.982
Se 0.085 0.565 0.651
Se 0.439 0.233 0.632
Se 0.168 0.828 0.218
Se 0.532 0.555 0.667
Se 0.955 0.721 0.380
Se 0.862 0.467 0.831
Se 0.565 0.041 0.420
Se 0.441 0.736 0.394
Se 0.880 0.949 0.079
Se 0.276 0.622 0.022
Se 0.800 0.136 0.770
Se 0.657 0.848 0.238
Se 0.356 0.447 0.820
Se 0.219 0.173 0.773
Se 0.655 0.339 0.478
Se 0.548 0.073 0.917
Se 0.113 0.343 0.478
Se 0.549 0.520 0.175
Se 0.997 0.220 0.124
Se 0.674 0.816 0.723
Se 0.025 0.555 0.182
Se 0.438 0.730 0.868
Se 0.358 0.439 0.337
Se 0.058 0.065 0.927
Se 0.990 0.745 0.870
Se 0.747 0.643 0.527
Se 0.461 0.234 0.118
Se 0.882 0.952 0.560
Se 0.254 0.115 0.275
Se 0.164 0.842 0.714
Se 0.825 0.457 0.330
O 0.938 0.352 0.635
O 0.356 0.931 0.116
O 0.237 0.746 0.542
O 0.344 0.947 0.542
Si has 4 Se/O at 1.61–2.31 Å; Sn has 4 Se/O at 2.00–2.54 Å.
Volume 26.12 Å³/atom. Energy +61.7 meV/atom.

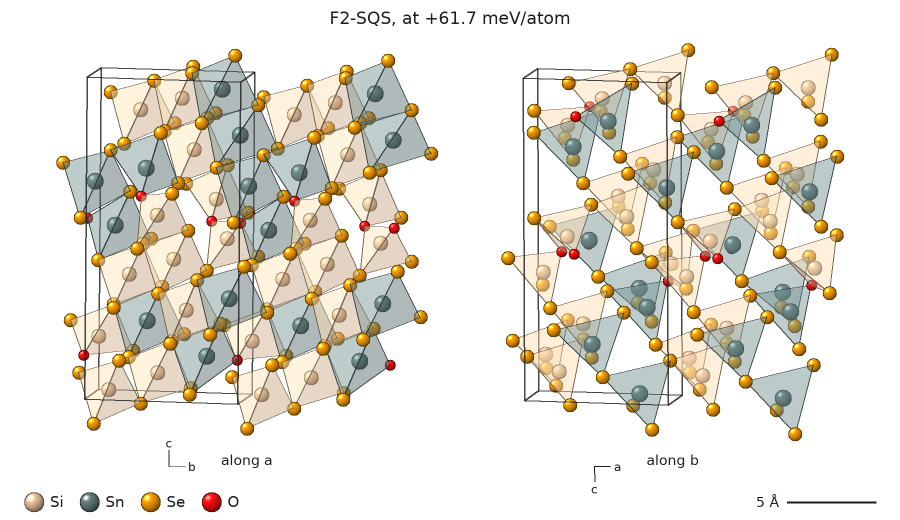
F2-SQS, at +61.7 meV/atom, seen along a (left) and along b (right), with its conventional cell outlined. Polyhedra are drawn round Si and Sn.

## Framework F3

Framework F3 was taken from state S323. In its cell of 60 atoms, Si and Sn share sites, which gives 125970 arrangements. With the shared sites taken as alike it has space group P1, and 2 symmetry operations map the cell on itself. 943 distinct ones were relaxed. A lattice cluster expansion proposed most of them, by importance sampling, but every energy is the potential's own.

At 900 K, kT = 0.07756 eV. For F3, the 10 largest terms g exp(−ΔE/kT), with ΔE in eV for the cell of 60 atoms above its lowest ordering, and g the number of arrangements that an ordering stands for:
2 × exp(−0.0517/0.07756) = 1.027
1 × exp(−0.0000/0.07756) = 1
2 × exp(−0.1060/0.07756) = 0.5097
2 × exp(−0.1132/0.07756) = 0.4649
1 × exp(−0.0685/0.07756) = 0.4133
2 × exp(−0.1256/0.07756) = 0.3961
2 × exp(−0.1502/0.07756) = 0.2884
2 × exp(−0.1585/0.07756) = 0.2592
2 × exp(−0.1599/0.07756) = 0.2545
2 × exp(−0.1683/0.07756) = 0.2283
The other 933 orderings add 6.877.
Z = 11.72, so F = −kT ln Z = -0.1909 eV for the cell, or -3.18 meV/atom. The mean ΔE is 0.2219 eV, so S = ln Z + ⟨ΔE⟩/kT = 2.461 + 2.861 = 5.322 k for the cell, against ln 125970 = 11.744 k for a random arrangement.

The lowest ordering of F3:
P1; a 4.725, b 12.148, c 14.992, α 66.9, β 81.0, γ 89.9
Si 0.971 0.702 0.602
Si 0.567 0.794 0.408
Si 0.173 0.358 0.234
Si 0.020 0.250 0.542
Si 0.547 0.305 0.388
Si 0.674 0.897 0.192
Sn 0.762 0.476 0.033
Sn 0.420 0.130 0.741
Sn 0.285 0.999 0.985
Sn 0.368 0.599 0.810
Se 0.116 0.940 0.855
Se 0.946 0.070 0.097
Se 0.764 0.072 0.621
Se 0.561 0.671 0.929
Se 0.139 0.782 0.699
Se 0.857 0.196 0.331
Se 0.775 0.868 0.502
Se 0.424 0.290 0.127
Se 0.382 0.956 0.299
Se 0.067 0.406 0.913
Se 0.983 0.535 0.154
Se 0.702 0.529 0.696
Se 0.606 0.183 0.870
Se 0.265 0.631 0.503
Se 0.152 0.313 0.655
Se 0.856 0.735 0.301
Se 0.795 0.413 0.448
Se 0.501 0.815 0.097
O 0.298 0.221 0.477
O 0.381 0.389 0.300
Si has 4 Se/O at 1.63–2.30 Å; Sn has 4 Se at 2.53–2.56 Å.
Volume 26.01 Å³/atom. Energy +4.8 meV/atom.

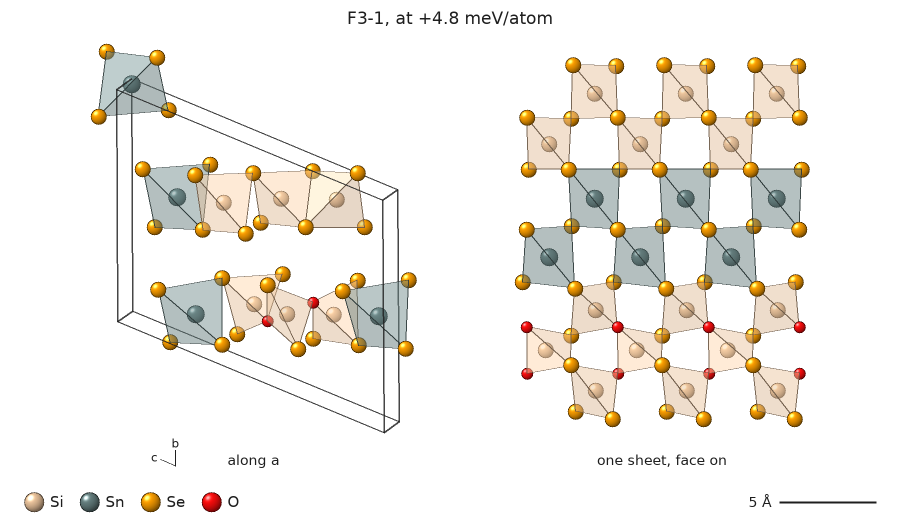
F3-1, at +4.8 meV/atom, seen along a (left) and as one sheet, face on (right), with its conventional cell outlined. Polyhedra are drawn round Si and Sn.

The special quasirandom structure of F3, relaxed:
P1; a 9.561, b 12.196, c 14.900, α 112.9, β 98.8, γ 91.4
Si 0.439 0.127 0.255
Si 0.211 0.687 0.383
Si 0.295 0.356 0.766
Si 0.412 0.593 0.191
Si 0.035 0.290 0.607
Si 0.900 0.133 0.252
Si 0.708 0.695 0.381
Si 0.513 0.789 0.579
Si 0.859 0.013 0.034
Si 0.911 0.592 0.187
Si 0.718 0.251 0.454
Si 0.536 0.315 0.612
Sn 0.120 0.484 0.982
Sn 0.005 0.787 0.582
Sn 0.376 0.000 0.026
Sn 0.225 0.245 0.439
Sn 0.059 0.901 0.825
Sn 0.595 0.481 0.980
Sn 0.812 0.361 0.777
Sn 0.578 0.909 0.812
Se 0.988 0.964 0.152
Se 0.467 0.089 0.916
Se 0.335 0.056 0.353
Se 0.286 0.669 0.089
Se 0.067 0.757 0.283
Se 0.408 0.202 0.668
Se 0.353 0.858 0.486
Se 0.218 0.291 0.877
Se 0.168 0.965 0.706
Se 0.000 0.419 0.097
Se 0.429 0.535 0.852
Se 0.311 0.524 0.290
Se 0.285 0.180 0.149
Se 0.120 0.608 0.479
Se 0.053 0.301 0.322
Se 0.427 0.725 0.687
Se 0.388 0.426 0.555
Se 0.218 0.811 0.924
Se 0.530 0.957 0.159
Se 0.964 0.087 0.939
Se 0.807 0.077 0.363
Se 0.774 0.664 0.084
Se 0.560 0.762 0.283
Se 0.906 0.178 0.662
Se 0.848 0.868 0.474
Se 0.703 0.290 0.890
Se 0.660 0.959 0.677
Se 0.489 0.417 0.099
Se 0.966 0.555 0.864
Se 0.805 0.528 0.288
Se 0.760 0.176 0.132
Se 0.619 0.627 0.485
Se 0.585 0.302 0.338
Se 0.896 0.723 0.702
Se 0.888 0.405 0.552
Se 0.726 0.839 0.932
O 0.106 0.199 0.519
O 0.158 0.380 0.697
O 0.614 0.226 0.523
O 0.654 0.406 0.700
Si has 4 Se/O at 1.60–2.31 Å; Sn has 4 Se/O at 1.98–2.58 Å.
Volume 26.26 Å³/atom. Energy +45.3 meV/atom.

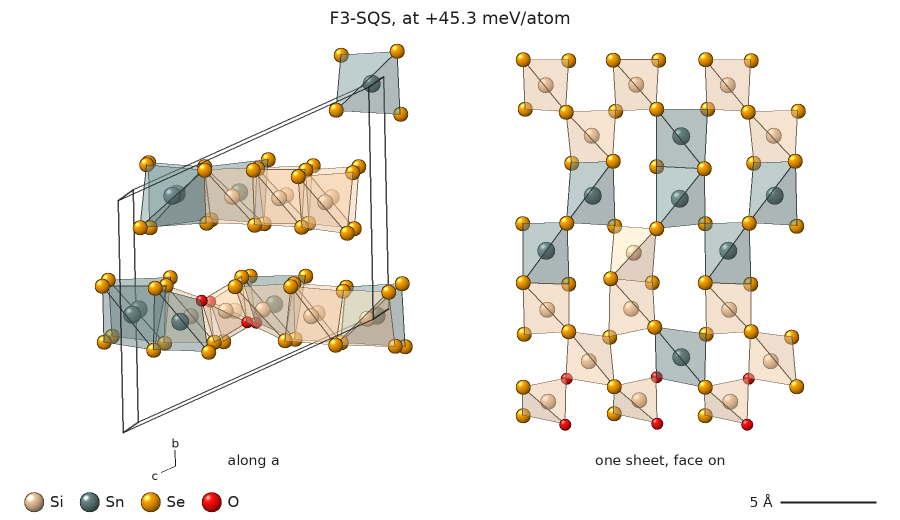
F3-SQS, at +45.3 meV/atom, seen along a (left) and as one sheet, face on (right), with its conventional cell outlined. Polyhedra are drawn round Si and Sn.

## Competing phases

55 phases of these elements were relaxed in the same potential. They are known or predicted structures, some with an element swapped. The lowest mixture of them with the composition Si3Sn2Se9O, by shares of the atoms, with formation energies in eV per atom:
0.1000 of SiO2 (P3121), -3.1488
0.4000 of SnSe2 (P-3m1), -0.4451
0.5000 of SiSe2 (P21/c), -0.5274
The mixture's formation energy is -0.7566 and that of the lowest state of Si3Sn2Se9O is -0.6998 eV per atom, so the crystal lies 56.8 meV/atom above the mixture at 0 K, without zero-point energy. At 0 K in this potential, Si3Sn2Se9O is unstable against decomposition into SiO2, SnSe2 and SiSe2. A competing phase that the list lacks would raise that height.

Other phases, with the space group that each started in, its formation energy in eV per atom and its height in meV per atom above that mixture's plane, which isn't unique, as the mixture has fewer phases than elements:
Se (P3121) 0.000, 0
SnSe2 (P63mc) -0.444, +1
SiO2 (C2/c) -3.147, +2
SnSe2 (Fd-3m) -0.443, +2
SiO2 (I-42d) -3.139, +10
SiSe2 (Ibam) -0.516, +12
Se (P21/c) 0.020, +20
SiSe2 (I4/mcm) -0.502, +26
Sn2Se3 (Pnma) -0.464, +70
SiSn2Se4 (P21/c) -0.506, +102
Sn5Se7 (C2/m) -0.443, +113
Sn3Se4 (R-3m) -0.425, +148
SnSe (Pnma) -0.512, +156
SnSe (Cmcm) -0.495, +173
Sn5Se6 (C2/m) -0.432, +175
SnSe (Fm-3m) -0.470, +198
Si2SnO6 (C2/c) -2.695, +426
SiSnO3 (P2/c) -2.433, +509
SiSn6O8 (P63mc) -1.754, +983
SnO2 (P42/mnm) -1.961, +1106
SnO2 (Pnnm) -1.961, +1106
SnO2 (Imma) -1.961, +1106
SnO2 (Pbcn) -1.950, +1116
Sn5O6 (P21/c) -1.571, +1180
Sn3O4 (P42/mbc) -1.638, +1181
Sn3O4 (Pbam) -1.638, +1181
SnO (P4/nmm) -1.431, +1203
SnO (Cmce) -1.431, +1203
Sn2O3 (R-3) -1.689, +1204
SnO (Pca21) -1.421, +1212
SiSe2O6 (P21/c) -1.553, +1244
Sn (Fd-3m) 0.000, +1335
Sn (I41/amd) 0.037, +1372
Sn (Pm-3n) 0.063, +1398
Sn (I4/mmm) 0.085, +1421
SnSe2O6 (P21/c) -1.207, +1563
SnSe2O6 (Pa-3) -1.204, +1566
Si (Fd-3m) 0.000, +1582
Si (P63/mmc) 0.014, +1596
Si (P63/mmc) 0.103, +1685
SeO2 (P42/mbc) -0.757, +1864
SeO2 (Pbam) -0.757, +1864
SeO2 (Pmc21) -0.752, +1869
SeO2 (Pmc21) -0.751, +1871
Se2O5 (P21/c) -0.585, +2224
O2 (C2/m) 0.000, +3932
O2 (P41212) 0.000, +3932

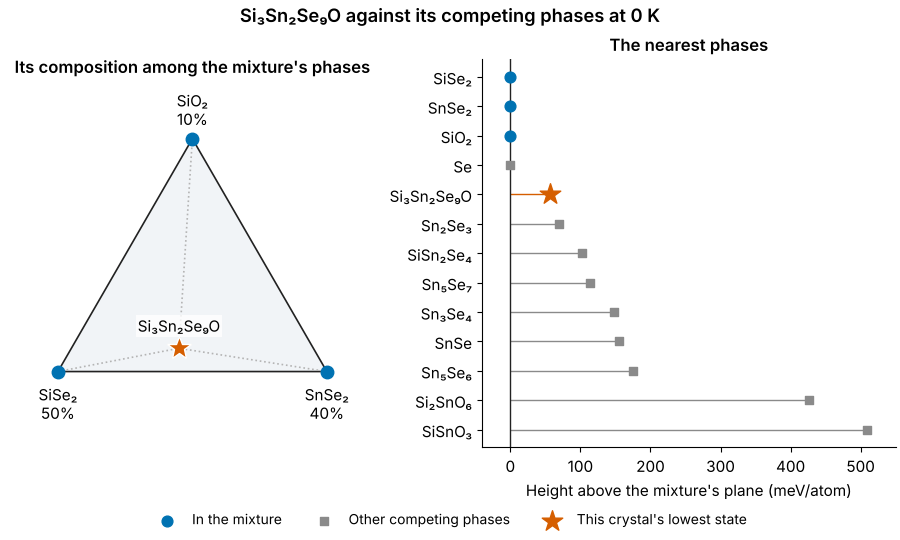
At 0 K the lowest state of Si3Sn2Se9O lies 56.8 meV/atom above the lowest mixture of the competing phases that were tried, which by shares of the atoms is 50% SiSe2, 40% SnSe2 and 10% SiO2. On the right, the lowest form of each nearby phase is set against a plane through the mixture's energies. With fewer phases than elements that plane isn't unique, so the other phases' heights depend on its choice.

## The polymorphs against temperature

A polymorph is one ordered structure, or one framework with all its orderings, and states of nearly the same structure count as one. Its free energy is its static energy, with the free energy of its own orderings if it has any, plus harmonic vibrations, which for a framework are interpolated between those of up to three orderings. The symmetry copies of a framework's lowest ordering don't count as entropy in it, though some may remain where its symmetry wasn't found. Polymorphs don't mix: at each temperature the crystal takes the one of lowest free energy. The harmonic estimate flatters floppy frameworks, above all when hot, and knows nothing of melting. Orderings are worked out for only a few frameworks at most, so any other polymorph has no entropy of mixing, and its free energy is an upper bound.

The polymorphs in order of free energy at 300 K, with the space group (at a tolerance of its own, so it can differ from the other tables') and the volume in Å³/atom of the lowest state, and the energy in meV per atom above the products: static, and then the free energy at 100, 300, 600 and 900 K:
F2, C2, 26.14: +56.8; +55.2, +52.9, +49.5, +46.5 (orderings of one framework)
F1, P1, 26.55: +57.5; +56.2, +53.2, +46.9, +41.0 (orderings of one framework)
F1-6, P1, 26.66: +58.7; +57.5, +55.7, +53.7, +52.8 (vibrations borrowed from the most alike state)
F1-12, P1, 26.57: +59.0; +57.8, +56.0, +54.0, +53.1 (vibrations borrowed from the most alike state)
F1-17, P1, 26.91: +59.2; +58.0, +56.3, +54.2, +53.4 (vibrations borrowed from the most alike state)
F3, P1, 26.01: +61.6; +60.8, +60.0, +58.1, +56.2 (orderings of one framework)
S402, P1, 26.61: +68.6; +67.1, +65.3, +63.1, +62.2
S405, P1, 27.10: +68.7; +67.3, +65.7, +63.8, +63.2
S438, P1, 27.08: +69.5; +68.0, +66.0, +63.5, +62.4
S467, P1, 27.19: +70.4; +69.0, +67.0, +64.5, +63.4
S521, P1, 27.08: +71.7; +70.3, +68.5, +66.3, +65.4 (vibrations borrowed from the most alike state)
S557, P2, 27.18: +73.4; +71.9, +70.1, +68.0, +67.0
S581, P1, 25.92: +74.0; +72.1, +70.1, +67.6, +66.2
S527, P1, 25.67: +72.1; +71.5, +71.5, +72.0, +73.8
S929, C2, 25.77: +80.5; +78.8, +77.3, +75.5, +74.9

Would Si3Sn2Se9O split into other compounds? At each temperature in K, its lowest polymorph, that polymorph's free energy in meV per atom above the products', so that it splits where this is positive, and the reaction:
0 (static): S1, +56.8; 2 Si3Sn2Se9O → SiO2 + 4 SnSe2 + 5 SiSe2
100: F2, +55.2; 2 Si3Sn2Se9O → SiO2 + 4 SnSe2 + 5 SiSe2
200: F2, +53.9; 2 Si3Sn2Se9O → SiO2 + 4 SnSe2 + 5 SiSe2
300: F2, +52.9; 2 Si3Sn2Se9O → SiO2 + 5 SiSe2 + 4 SnSe2
450: F1, +50.2; 2 Si3Sn2Se9O → SiO2 + 5 SiSe2 + 4 SnSe2
600: F1, +46.9; 2 Si3Sn2Se9O → SiO2 + 5 SiSe2 + 4 SnSe2
750: F1, +43.5; 2 Si3Sn2Se9O → SiO2 + 4 SnSe2 + 5 SiSe2
900: F1, +41.0; 2 Si3Sn2Se9O → SiO2 + 4 SnSe2 + 5 SiSe2

In this potential, at 100, 200, 300, 450, 600, 750 and 900 K Si3Sn2Se9O is unstable, and would split into SiO2, SiSe2 and SnSe2. The products are the lowest mixture of the competing phases at each temperature, as ordered harmonic solids or ideal gases at 1 bar. There are no liquids, so a temperature at which a gas appears is rough. They form no solid solutions, which flatters a hot crystal. Nothing here says how fast it would split. Among the products at 0 K, SiSe2 came from a known structure with an element swapped.

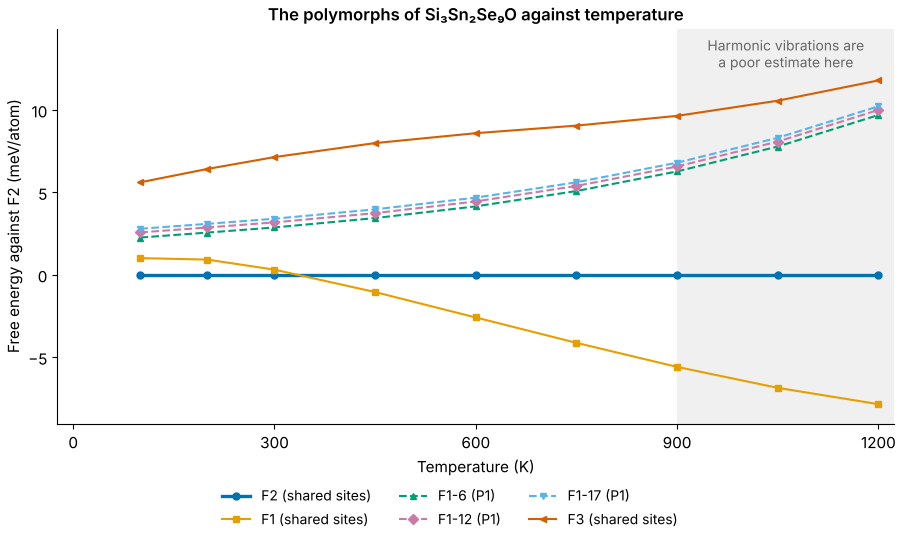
The free energies of the 6 polymorphs that come nearest to the lowest at some temperature up to 900 K, each with harmonic vibrations and any orderings of its own. The lowest is F2 from 100 to 300 K and F1 from 450 to 900 K. The next is F1 at 300 K, 0.3 meV/atom higher, and F2 at 900 K, 5.6 meV/atom higher. Dashed lines are rough: F1-6, F1-12 and F1-17 have a like state's vibrations.

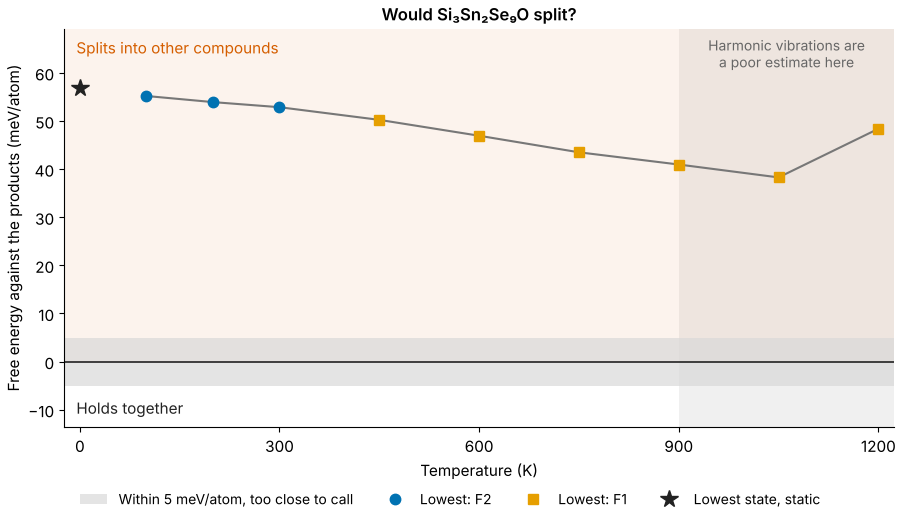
The free energy of the lowest polymorph against the lowest products at each temperature, in the learned potential with harmonic vibrations on both sides. It lies at +52.9 meV/atom at 300 K and +41.0 at 900 K. The products are SiO2, SiSe2 and SnSe2 at 300 K, and the same at 900 K. By 1200 K they are SiO2, SiSe2, SnSe and Se2 gas. They form no solid solutions, and nothing is allowed to melt.
